# The melt: density, structure, diffusion and viscosity: BaTi12Zn4, polymorph F1

BaTi12Zn4 is treated as an alloy, with no charges.

Classical molecular dynamics of the melt in a learned interatomic potential, with diffusion from mean squared displacements and viscosity from the Green–Kubo relation. A melt has no memory of a polymorph, so this holds for the composition. The box holds 306 atoms for 82 ps, so the melt cannot part into two liquids or lose a gas as a real one might, and diffusion in so small a box is somewhat too slow. The nuclei are classical, and the potential has no explicit electrons.

A box of 306 atoms was melted at 2189 K and drawn out into a cube. Copies were run at 1.05, 1.2 and 1.35 times 1280 K, a working value that was set from the runs on polymorph F1 and is not a melting point. Each settled for 12 ps and was measured for 20 ps at zero pressure, and then ran for 50 ps at its mean volume with a weak thermostat. The time step was 3 fs.

A run is left out if it swelled to over 2.5 times the volume of the crystal at rest, as when something boils off, or if its volume drifted steadily by over 6% from the first three tenths of the measured stretch to the last three. So is any run hotter than one that swelled.

| T (K) | Volume over the crystal's | Drift (%) | Kept |
| --- | --- | --- | --- |
| 1340 | 1.05 ± 0.01 | -0.1 | yes |
| 1540 | 1.06 ± 0.01 | 0.0 | yes |
| 1730 | 1.08 ± 0.01 | 0.9 | yes |

## Density and heat capacity

The enthalpy is measured from the crystal at rest, whose volume is 19.01 Å³ per atom. Errors are from five blocks, and are doubled, since a melt's blocks are correlated. The density is 1.66054 × 57.250/V, where 57.250 is the mean atomic mass.

| T set (K) | T found (K) | Enthalpy (meV/atom) | V (Å³/atom) | Density (g/cm³) |
| --- | --- | --- | --- | --- |
| 1340 | 1344 | 517.0 ± 9.8 | 19.95 ± 0.08 | 4.765 ± 0.020 |
| 1540 | 1530 | 584.0 ± 5.9 | 20.22 ± 0.04 | 4.702 ± 0.009 |
| 1730 | 1743 | 667.2 ± 10.0 | 20.51 ± 0.11 | 4.634 ± 0.025 |

A melt that is still settling, or boiling, shows a drift. These are successive tenths of each measured stretch, as the enthalpy and V.

| Tenth | 1340 K | 1540 K | 1730 K |
| --- | --- | --- | --- |
| 1 | 521.7, 20.07 | 573.6, 20.00 | 657.4, 20.35 |
| 2 | 530.6, 19.94 | 577.8, 20.33 | 660.4, 20.49 |
| 3 | 501.3, 19.83 | 588.3, 20.28 | 674.5, 20.55 |
| 4 | 511.6, 19.82 | 592.8, 20.13 | 673.9, 20.28 |
| 5 | 528.5, 19.94 | 567.1, 20.21 | 659.9, 20.38 |
| 6 | 531.5, 20.10 | 589.6, 20.24 | 671.2, 20.56 |
| 7 | 510.0, 20.02 | 589.6, 20.37 | 681.6, 20.58 |
| 8 | 502.2, 20.01 | 582.0, 20.06 | 683.2, 20.83 |
| 9 | 512.5, 19.87 | 599.1, 20.31 | 669.1, 20.49 |
| 10 | 520.0, 19.89 | 579.7, 20.27 | 640.9, 20.63 |

A straight line's slope is Σ (T − T̄) y / Σ (T − T̄)², with the temperatures found, and its error is from the points' errors or their scatter, whichever is larger. With y = ln V the expansion is 5.57/79722 = 70 ± 17 × 10⁻⁶/K, and with y the enthalpy the heat capacity is 30045/79722 = 0.3769 meV/K per atom, or 4.37 ± 0.41 k.

## Structure

g(r) is the density of one element's atoms at a distance r from another's, over their mean density. It was gathered in steps of 0.05 Å, and is printed in steps of 0.1 Å from the first that isn't empty.

At 1340 K:

| r (Å) | Zn–Zn | Zn–Ti | Zn–Ba | Ti–Ti | Ti–Ba | Ba–Ba |
| --- | --- | --- | --- | --- | --- | --- |
| 2.15 | 0.12 | 0 | 0 | 0.01 | 0 | 0 |
| 2.25 | 0.54 | 0.04 | 0 | 0.05 | 0 | 0 |
| 2.35 | 1.41 | 0.24 | 0 | 0.21 | 0 | 0 |
| 2.45 | 2.07 | 0.91 | 0 | 0.61 | 0 | 0 |
| 2.55 | 2.54 | 1.89 | 0.01 | 1.34 | 0 | 0 |
| 2.65 | 2.52 | 2.69 | 0.05 | 2.33 | 0.01 | 0 |
| 2.75 | 2.11 | 2.93 | 0.19 | 3.13 | 0.02 | 0 |
| 2.85 | 1.65 | 2.69 | 0.60 | 3.44 | 0.06 | 0 |
| 2.95 | 1.36 | 2.22 | 1.36 | 3.22 | 0.11 | 0.05 |
| 3.05 | 1.05 | 1.68 | 2.21 | 2.64 | 0.21 | 0.45 |
| 3.15 | 0.88 | 1.25 | 2.89 | 2.03 | 0.30 | 0.90 |
| 3.25 | 0.76 | 0.96 | 3.38 | 1.60 | 0.42 | 1.74 |
| 3.35 | 0.60 | 0.75 | 3.48 | 1.24 | 0.51 | 2.90 |
| 3.45 | 0.57 | 0.59 | 3.13 | 0.96 | 0.61 | 3.79 |
| 3.55 | 0.57 | 0.48 | 2.81 | 0.76 | 0.66 | 5.03 |
| 3.65 | 0.59 | 0.45 | 2.28 | 0.68 | 0.62 | 6.00 |
| 3.75 | 0.59 | 0.41 | 1.97 | 0.59 | 0.62 | 6.65 |
| 3.85 | 0.58 | 0.42 | 1.68 | 0.53 | 0.55 | 6.53 |
| 3.95 | 0.61 | 0.45 | 1.42 | 0.50 | 0.52 | 6.48 |
| 4.05 | 0.70 | 0.50 | 1.06 | 0.50 | 0.47 | 5.81 |
| 4.15 | 0.74 | 0.56 | 1.01 | 0.54 | 0.45 | 5.68 |
| 4.25 | 0.81 | 0.69 | 0.84 | 0.58 | 0.37 | 5.05 |
| 4.35 | 0.88 | 0.81 | 0.70 | 0.65 | 0.37 | 4.63 |
| 4.45 | 0.88 | 0.94 | 0.68 | 0.75 | 0.38 | 4.19 |
| 4.55 | 0.97 | 1.06 | 0.64 | 0.90 | 0.38 | 3.79 |
| 4.65 | 1.02 | 1.20 | 0.58 | 1.04 | 0.38 | 3.08 |
| 4.75 | 1.04 | 1.27 | 0.59 | 1.20 | 0.38 | 2.66 |
| 4.85 | 1.02 | 1.33 | 0.59 | 1.34 | 0.43 | 2.73 |
| 4.95 | 1.07 | 1.32 | 0.67 | 1.45 | 0.46 | 2.53 |
| 5.05 | 1.09 | 1.33 | 0.71 | 1.49 | 0.54 | 2.24 |
| 5.15 | 1.05 | 1.32 | 0.68 | 1.51 | 0.55 | 1.94 |
| 5.25 | 1.04 | 1.31 | 0.84 | 1.48 | 0.64 | 1.87 |
| 5.35 | 1.02 | 1.27 | 0.83 | 1.44 | 0.67 | 1.89 |
| 5.45 | 1.04 | 1.22 | 0.86 | 1.39 | 0.75 | 1.78 |
| 5.55 | 1.00 | 1.18 | 0.91 | 1.32 | 0.78 | 1.63 |
| 5.65 | 0.93 | 1.10 | 0.98 | 1.26 | 0.86 | 1.51 |
| 5.75 | 0.85 | 1.02 | 1.04 | 1.17 | 0.90 | 1.33 |
| 5.85 | 0.83 | 0.93 | 1.02 | 1.07 | 0.93 | 1.47 |
| 5.95 | 0.81 | 0.88 | 1.07 | 0.99 | 0.93 | 1.43 |

At 1540 K:

| r (Å) | Zn–Zn | Zn–Ti | Zn–Ba | Ti–Ti | Ti–Ba | Ba–Ba |
| --- | --- | --- | --- | --- | --- | --- |
| 2.05 | 0.01 | 0 | 0 | 0 | 0 | 0 |
| 2.15 | 0.17 | 0.01 | 0 | 0.02 | 0 | 0 |
| 2.25 | 0.70 | 0.06 | 0 | 0.09 | 0 | 0 |
| 2.35 | 1.53 | 0.32 | 0 | 0.30 | 0 | 0 |
| 2.45 | 2.11 | 0.94 | 0 | 0.75 | 0 | 0 |
| 2.55 | 2.66 | 1.77 | 0.01 | 1.53 | 0 | 0 |
| 2.65 | 2.53 | 2.39 | 0.08 | 2.43 | 0.01 | 0 |
| 2.75 | 2.16 | 2.56 | 0.28 | 3.15 | 0.03 | 0 |
| 2.85 | 1.68 | 2.31 | 0.79 | 3.32 | 0.04 | 0.03 |
| 2.95 | 1.44 | 1.96 | 1.48 | 3.08 | 0.11 | 0.14 |
| 3.05 | 1.31 | 1.51 | 2.36 | 2.64 | 0.16 | 0.36 |
| 3.15 | 1.03 | 1.20 | 3.26 | 2.08 | 0.28 | 0.82 |
| 3.25 | 0.83 | 0.91 | 3.71 | 1.62 | 0.38 | 1.58 |
| 3.35 | 0.70 | 0.73 | 3.62 | 1.27 | 0.46 | 2.96 |
| 3.45 | 0.69 | 0.59 | 3.45 | 1.00 | 0.49 | 3.34 |
| 3.55 | 0.63 | 0.50 | 3.14 | 0.86 | 0.57 | 4.42 |
| 3.65 | 0.63 | 0.47 | 2.82 | 0.72 | 0.58 | 4.78 |
| 3.75 | 0.69 | 0.42 | 2.52 | 0.63 | 0.57 | 5.71 |
| 3.85 | 0.63 | 0.42 | 2.07 | 0.58 | 0.52 | 5.70 |
| 3.95 | 0.75 | 0.44 | 1.71 | 0.55 | 0.49 | 5.34 |
| 4.05 | 0.77 | 0.49 | 1.37 | 0.57 | 0.46 | 5.34 |
| 4.15 | 0.82 | 0.54 | 1.24 | 0.58 | 0.44 | 5.45 |
| 4.25 | 0.87 | 0.63 | 1.08 | 0.64 | 0.42 | 4.54 |
| 4.35 | 0.96 | 0.75 | 1.02 | 0.70 | 0.39 | 4.39 |
| 4.45 | 1.05 | 0.86 | 0.92 | 0.81 | 0.38 | 3.64 |
| 4.55 | 1.00 | 0.95 | 0.82 | 0.95 | 0.34 | 3.51 |
| 4.65 | 1.14 | 1.04 | 0.79 | 1.08 | 0.38 | 3.17 |
| 4.75 | 1.22 | 1.12 | 0.73 | 1.22 | 0.40 | 2.65 |
| 4.85 | 1.11 | 1.16 | 0.80 | 1.36 | 0.41 | 2.69 |
| 4.95 | 1.12 | 1.20 | 0.84 | 1.46 | 0.42 | 2.29 |
| 5.05 | 1.18 | 1.20 | 0.83 | 1.48 | 0.47 | 2.07 |
| 5.15 | 1.16 | 1.20 | 0.94 | 1.53 | 0.50 | 1.67 |
| 5.25 | 1.11 | 1.19 | 1.02 | 1.51 | 0.58 | 1.86 |
| 5.35 | 1.12 | 1.17 | 0.99 | 1.49 | 0.64 | 1.83 |
| 5.45 | 1.07 | 1.10 | 1.06 | 1.42 | 0.71 | 1.50 |
| 5.55 | 1.02 | 1.05 | 1.14 | 1.35 | 0.78 | 1.62 |
| 5.65 | 0.98 | 1.01 | 1.20 | 1.28 | 0.78 | 1.58 |
| 5.75 | 1.01 | 0.96 | 1.21 | 1.20 | 0.84 | 1.54 |
| 5.85 | 0.94 | 0.90 | 1.23 | 1.10 | 0.87 | 1.43 |
| 5.95 | 0.91 | 0.84 | 1.28 | 1.02 | 0.87 | 1.65 |

At 1730 K:

| r (Å) | Zn–Zn | Zn–Ti | Zn–Ba | Ti–Ti | Ti–Ba | Ba–Ba |
| --- | --- | --- | --- | --- | --- | --- |
| 2.05 | 0.03 | 0 | 0 | 0.01 | 0 | 0 |
| 2.15 | 0.22 | 0 | 0 | 0.04 | 0 | 0 |
| 2.25 | 0.76 | 0.09 | 0 | 0.14 | 0 | 0 |
| 2.35 | 1.60 | 0.40 | 0 | 0.38 | 0 | 0 |
| 2.45 | 2.27 | 0.99 | 0 | 0.87 | 0 | 0 |
| 2.55 | 2.41 | 1.81 | 0.03 | 1.56 | 0 | 0 |
| 2.65 | 2.36 | 2.39 | 0.12 | 2.35 | 0.02 | 0 |
| 2.75 | 2.02 | 2.43 | 0.36 | 2.93 | 0.03 | 0 |
| 2.85 | 1.63 | 2.26 | 0.87 | 3.14 | 0.10 | 0.15 |
| 2.95 | 1.50 | 1.91 | 1.52 | 2.95 | 0.13 | 0.08 |
| 3.05 | 1.15 | 1.52 | 2.25 | 2.52 | 0.20 | 0.39 |
| 3.15 | 0.98 | 1.22 | 3.16 | 2.06 | 0.32 | 0.95 |
| 3.25 | 0.87 | 0.95 | 3.23 | 1.65 | 0.44 | 1.68 |
| 3.35 | 0.79 | 0.77 | 3.39 | 1.32 | 0.50 | 2.36 |
| 3.45 | 0.73 | 0.65 | 3.22 | 1.05 | 0.59 | 4.01 |
| 3.55 | 0.67 | 0.55 | 2.93 | 0.86 | 0.60 | 3.83 |
| 3.65 | 0.66 | 0.49 | 2.58 | 0.75 | 0.64 | 4.13 |
| 3.75 | 0.69 | 0.48 | 2.14 | 0.67 | 0.59 | 5.07 |
| 3.85 | 0.67 | 0.46 | 1.92 | 0.63 | 0.60 | 4.65 |
| 3.95 | 0.66 | 0.48 | 1.61 | 0.59 | 0.52 | 5.05 |
| 4.05 | 0.78 | 0.54 | 1.41 | 0.58 | 0.52 | 4.85 |
| 4.15 | 0.79 | 0.60 | 1.23 | 0.62 | 0.48 | 5.02 |
| 4.25 | 0.91 | 0.66 | 1.11 | 0.64 | 0.47 | 4.21 |
| 4.35 | 0.92 | 0.76 | 1.01 | 0.71 | 0.47 | 3.89 |
| 4.45 | 1.01 | 0.86 | 0.95 | 0.81 | 0.41 | 4.09 |
| 4.55 | 1.03 | 0.95 | 0.86 | 0.92 | 0.43 | 3.26 |
| 4.65 | 1.11 | 1.05 | 0.74 | 1.06 | 0.40 | 2.84 |
| 4.75 | 1.06 | 1.11 | 0.82 | 1.19 | 0.40 | 2.54 |
| 4.85 | 1.12 | 1.13 | 0.82 | 1.31 | 0.45 | 2.35 |
| 4.95 | 1.12 | 1.17 | 0.78 | 1.39 | 0.46 | 2.26 |
| 5.05 | 1.15 | 1.21 | 0.83 | 1.47 | 0.47 | 2.35 |
| 5.15 | 1.12 | 1.21 | 0.87 | 1.47 | 0.54 | 2.03 |
| 5.25 | 1.13 | 1.19 | 0.94 | 1.48 | 0.58 | 2.01 |
| 5.35 | 1.07 | 1.16 | 0.99 | 1.46 | 0.63 | 1.87 |
| 5.45 | 1.09 | 1.12 | 1.06 | 1.39 | 0.70 | 1.69 |
| 5.55 | 1.02 | 1.07 | 1.10 | 1.34 | 0.74 | 1.69 |
| 5.65 | 0.97 | 1.01 | 1.09 | 1.26 | 0.81 | 1.70 |
| 5.75 | 0.94 | 0.97 | 1.17 | 1.17 | 0.85 | 1.61 |
| 5.85 | 0.97 | 0.91 | 1.11 | 1.10 | 0.85 | 1.58 |
| 5.95 | 0.90 | 0.87 | 1.15 | 1.03 | 0.84 | 1.87 |

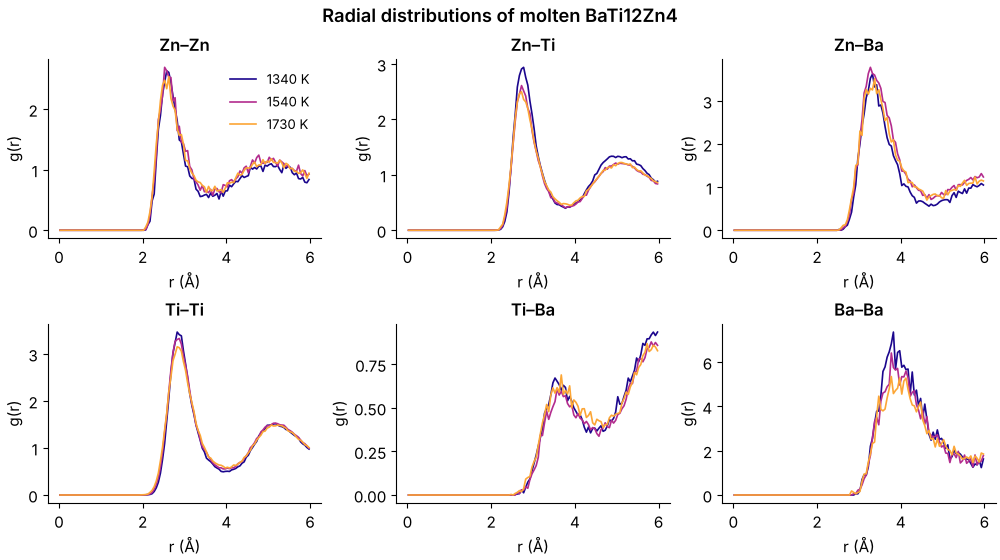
The radial distribution of each pair of elements in molten BaTi12Zn4, at 1340, 1540 and 1730 K.

The number of neighbours is the integral of 4πr²ρ g(r) out to the minimum after the first peak, on the finer steps. A peak under 0.8 doesn't count, and a pair is left out unless g(r), smoothed, then falls to under 1 and under 0.6 of the peak within the range gathered.

| T (K) | Pair | Peak (Å) | Height | Minimum (Å) | Of the second round the first | Of the first round the second |
| --- | --- | --- | --- | --- | --- | --- |
| 1340 | Zn–Zn | 2.58 | 2.6 | 3.50 | 2.06 | 2.06 |
| 1540 | Zn–Zn | 2.53 | 2.7 | 3.60 | 2.32 | 2.32 |
| 1730 | Zn–Zn | 2.62 | 2.5 | 3.90 | 2.67 | 2.67 |
| 1340 | Zn–Ti | 2.78 | 2.9 | 3.80 | 7.69 | 2.56 |
| 1540 | Zn–Ti | 2.73 | 2.6 | 3.85 | 7.17 | 2.39 |
| 1730 | Zn–Ti | 2.73 | 2.5 | 3.90 | 7.35 | 2.45 |
| 1340 | Zn–Ba | 3.33 | 3.6 | 4.75 | 1.59 | 6.37 |
| 1540 | Zn–Ba | 3.28 | 3.8 | 4.75 | 1.86 | 7.45 |
| 1730 | Zn–Ba | 3.38 | 3.5 | 4.70 | 1.72 | 6.89 |
| 1340 | Ti–Ti | 2.83 | 3.5 | 4.00 | 10.65 | 10.65 |
| 1540 | Ti–Ti | 2.88 | 3.3 | 4.00 | 10.80 | 10.80 |
| 1730 | Ti–Ti | 2.83 | 3.2 | 4.05 | 10.84 | 10.84 |

## Diffusion

The mean squared displacement of Zn, in Å²:

| Time (ps) | 1340 K | 1540 K | 1730 K |
| --- | --- | --- | --- |
| 0.1 | 0.30 | 0.36 | 0.41 |
| 0.2 | 0.54 | 0.71 | 0.85 |
| 0.3 | 0.67 | 0.92 | 1.17 |
| 0.4 | 0.80 | 1.13 | 1.46 |
| 0.7 | 1.09 | 1.66 | 2.28 |
| 1.2 | 1.56 | 2.52 | 3.58 |
| 1.9 | 2.16 | 3.70 | 5.37 |
| 3.1 | 3.19 | 5.63 | 8.42 |
| 5.0 | 4.69 | 8.51 | 13.07 |
| 7.5 | 6.54 | 12.42 | 19.11 |
| 10.0 | 8.21 | 16.33 | 24.79 |
| 12.5 | 10.13 | 20.19 | 30.23 |
| 15.0 | 12.31 | 24.59 | 36.28 |
| 17.5 | 14.65 | 28.51 | 41.99 |
| 20.0 | 16.55 | 32.91 | 48.07 |

The mean squared displacement of Ti, in Å²:

| Time (ps) | 1340 K | 1540 K | 1730 K |
| --- | --- | --- | --- |
| 0.1 | 0.31 | 0.37 | 0.43 |
| 0.2 | 0.45 | 0.56 | 0.67 |
| 0.3 | 0.55 | 0.72 | 0.90 |
| 0.4 | 0.65 | 0.86 | 1.11 |
| 0.7 | 0.88 | 1.26 | 1.70 |
| 1.2 | 1.24 | 1.89 | 2.66 |
| 1.9 | 1.74 | 2.77 | 3.98 |
| 3.1 | 2.58 | 4.23 | 6.20 |
| 5.0 | 3.82 | 6.50 | 9.65 |
| 7.5 | 5.49 | 9.53 | 14.45 |
| 10.0 | 7.06 | 12.53 | 19.07 |
| 12.5 | 8.66 | 15.63 | 23.42 |
| 15.0 | 10.45 | 18.61 | 28.31 |
| 17.5 | 12.20 | 21.48 | 32.90 |
| 20.0 | 14.10 | 24.35 | 37.21 |

The mean squared displacement of Ba, in Å²:

| Time (ps) | 1340 K | 1540 K | 1730 K |
| --- | --- | --- | --- |
| 0.1 | 0.20 | 0.23 | 0.26 |
| 0.2 | 0.53 | 0.63 | 0.73 |
| 0.3 | 0.76 | 0.92 | 1.10 |
| 0.4 | 0.91 | 1.13 | 1.37 |
| 0.7 | 1.19 | 1.62 | 2.05 |
| 1.2 | 1.56 | 2.35 | 3.07 |
| 1.9 | 2.03 | 3.30 | 4.43 |
| 3.1 | 2.82 | 4.89 | 6.72 |
| 5.0 | 4.01 | 7.38 | 10.38 |
| 7.5 | 5.62 | 11.19 | 14.76 |
| 10.0 | 7.18 | 14.28 | 19.35 |
| 12.5 | 8.41 | 17.29 | 23.46 |
| 15.0 | 10.46 | 19.43 | 28.40 |
| 17.5 | 11.98 | 21.15 | 32.87 |
| 20.0 | 13.87 | 23.90 | 36.97 |

D is a sixth of the slope between a tenth and four tenths of the run, with an error from resampling the atoms. The table has it in 10⁻⁵ cm²/s, which is a tenth of an Å²/ps.

| Element | 1340 K | 1540 K | 1730 K |
| --- | --- | --- | --- |
| Zn | 1.33 ± 0.12 | 2.70 ± 0.27 | 3.85 ± 0.26 |
| Ti | 1.13 ± 0.06 | 1.98 ± 0.10 | 3.06 ± 0.14 |
| Ba | 1.08 ± 0.21 | 1.77 ± 0.21 | 2.97 ± 0.46 |

## Viscosity

The viscosity is V/kT times the integral of a shear stress's correlation with itself. Five independent shear stresses were followed, each in two halves of the run, and the error is the standard error of those ten. The table has the integral in mPa s against its upper limit.

| Limit (ps) | 1340 K | 1540 K | 1730 K |
| --- | --- | --- | --- |
| 0.2 | 3.38 ± 0.16 | 2.83 ± 0.17 | 2.74 ± 0.15 |
| 0.4 | 4.79 ± 0.36 | 3.93 ± 0.29 | 3.43 ± 0.29 |
| 0.6 | 5.75 ± 0.59 | 4.55 ± 0.43 | 3.77 ± 0.36 |
| 0.8 | 6.57 ± 0.79 | 4.94 ± 0.51 | 4.16 ± 0.43 |
| 1.0 | 7.31 ± 1.00 | 5.16 ± 0.58 | 4.32 ± 0.48 |
| 1.2 | 8.02 ± 1.19 | 5.36 ± 0.64 | 4.40 ± 0.52 |
| 1.4 | 8.67 ± 1.39 | 5.52 ± 0.71 | 4.59 ± 0.54 |
| 1.6 | 9.36 ± 1.54 | 5.61 ± 0.79 | 4.66 ± 0.61 |
| 1.8 | 9.86 ± 1.66 | 5.93 ± 0.91 | 4.59 ± 0.69 |
| 2.0 | 10.33 ± 1.79 | 6.16 ± 1.00 | 4.66 ± 0.80 |
| 2.2 | 10.75 ± 1.89 | 6.40 ± 1.13 | 4.84 ± 0.91 |
| 2.4 | 11.22 ± 2.01 | 6.79 ± 1.27 | 4.73 ± 0.99 |
| 2.6 | 11.63 ± 2.08 | 6.98 ± 1.37 | 4.77 ± 1.06 |
| 2.8 | 11.99 ± 2.15 | 7.15 ± 1.47 | 4.81 ± 1.15 |
| 3.0 | 12.22 ± 2.22 | 7.36 ± 1.55 | 4.88 ± 1.15 |
| 3.2 | 12.47 ± 2.27 | 7.50 ± 1.59 | 4.78 ± 1.12 |
| 3.4 | 12.83 ± 2.28 | 7.72 ± 1.65 | 4.77 ± 1.12 |
| 3.6 | 12.86 ± 2.28 | 7.95 ± 1.71 | 4.87 ± 1.14 |
| 3.8 | 12.70 ± 2.31 | 8.09 ± 1.76 | 5.05 ± 1.21 |
| 4.0 | 12.47 ± 2.27 | 8.27 ± 1.86 | 5.29 ± 1.30 |

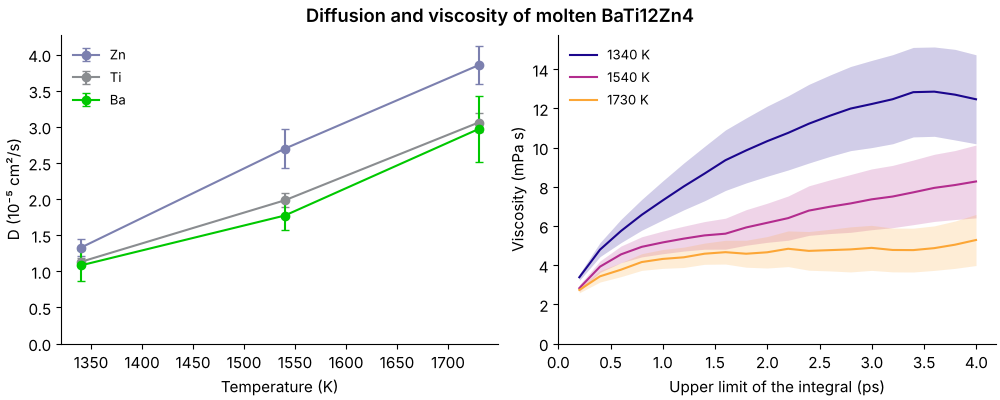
Each element's diffusion coefficient in molten BaTi12Zn4 against temperature (left), and the Green–Kubo integral of its shear stress with its standard error (right). Its noise grows with the limit, so a viscosity is read from the first stretch that rises by under 15%, if there is one, and leaves out any later drift.

Noise grows with the limit, so the value taken is the mean over the first stretch, from 0.6, 1, 1.4 or 2 ps to twice that, in which the integral rises by under 15%. Half that stretch's change is added to its error in quadrature. Failing such a stretch the last is used, and gives only a lower limit if the rise is larger than the error. At 1340 K it is 11.95 ± 2.39 mPa s, from 2 to 4 ps. At 1540 K it is over 7.31 ± 1.82 mPa s, from 2 to 4 ps. At 1730 K it is 4.54 ± 0.63 mPa s, from 1 to 2 ps.
